# Isotope shifts of the vibrations: ZnSb12O19, polymorph S1

The nominal charges in ZnSb12O19 are Zn +2, Sb +3 and O -2.

The modes are from r²SCAN+rVV10, in our DFT code.

Changing an isotope changes the masses and leaves the force constants alone, so the shifts show which atoms each line belongs to. The dynamical matrix was built again from the force constants that were calculated for the vibrations at Γ, with each of the elements below in turn given another mass, and modes were paired by the overlap of their eigenvectors. A star marks a pair whose squared overlap is under 0.7, where the new mass mixes neighbouring modes and the shift means little. The masses are physical constants.

| Element | Usual mass (amu) | Substituted mass (amu) |
| --- | --- | --- |
| O | 15.999 | 17.999 |
| Zn | 65.380 | 67.925 |
| Sb | 121.760 | 122.904 |

| cm⁻¹ | Symmetry | O's share (%), and shift with ¹⁸O (cm⁻¹) | Zn's share (%), and shift with ⁶⁸Zn (cm⁻¹) | Sb's share (%), and shift with ¹²³Sb (cm⁻¹) |
| --- | --- | --- | --- | --- |
| 36.2 | A | 16, -0.37 | 3, -0.02 | 80, -0.14 |
| 38.5 | A | 16, -0.38 | 3, -0.02 | 81, -0.15 |
| 40.7 | A | 15, -0.38 | 1, 0.00 | 84, -0.16 |
| 42.7 | A | 13, -0.35 | 2, -0.02 | 84, -0.17 |
| 44.9 | A | 13, -0.36 | 2, -0.02 | 85, -0.18 |
| 47.2 | A | 17, -0.50 | 3, -0.03 | 79, -0.18 |
| 48.9 | A | 14, -0.43 | 3, -0.03 | 83, -0.19 |
| 50.6 | A | 13, -0.41 | 1, -0.01 | 86, -0.20 |
| 52.8 | A | 12, -0.39 | 3, -0.03 | 85, -0.21 |
| 55.4 | A | 18, -0.63 | 2, -0.02 | 79, -0.21 |
| 57.1 | A | 13, -0.48 | 2, -0.02 | 84, -0.22 |
| 59.3 | A | 14, -0.51 | 3, -0.04 | 83, -0.23 |
| 61.8 | A | 15, -0.59 | 5, -0.06 | 79, -0.23 |
| 62.3 | A | 20, -0.78 | 2, -0.03 | 78, -0.23 |
| 64.0 | A | 14, -0.58 | 5, -0.06 | 80, -0.24 |
| 68.0 | A | 17, -0.72 | 8, -0.10 | 75, -0.24 |
| 69.9 | A | 13, -0.55 | 2, -0.03 | 85, -0.28 |
| 71.3 | A | 16, -0.70 | 3, -0.04 | 81, -0.27 |
| 72.2 | A | 17, -0.75 | 1, -0.02 | 82, -0.28 |
| 76.7 | A | 17, -0.85 | 2, -0.03 | 81, -0.29 |
| 77.3 | A | 21, -1.00 | 3, -0.04 | 76, -0.28 |
| 81.0 | A | 21, -1.10 | 2, -0.03 | 77, -0.29 |
| 81.9 | A | 19, -0.94 | 2, -0.04 | 79, -0.30 |
| 84.4 | A | 23, -1.25 | 3, -0.05 | 74, -0.29 |
| 85.4 | A | 19, -1.01 | 3, -0.04 | 78, -0.31 |
| 88.4 | A | 19, -1.07 | 1, -0.01 | 80, -0.33 |
| 90.7 | A | 25, -1.53 | 9, -0.17 | 66, -0.28 |
| 91.1 | A | 19, -1.15 | 7, -0.13 | 73, -0.31 |
| 93.0 | A | 30, -1.63 | 6, -0.10 | 64, -0.28 |
| 96.7 | A | 22, -1.34 | 14, -0.27 | 64, -0.29 |
| 97.5 | A | 26, -1.61 | 2, -0.04 | 71, -0.33 |
| 100.2 | A | 27, -1.74 | 5, -0.11 | 67, -0.31 |
| 101.4 | A | 34, -2.04 | 2, -0.03 | 64, -0.30 |
| 103.7 | A | 40, -2.36 | 2, -0.04 | 57, -0.28 |
| 105.6 | A | 27, -1.83 | 12, -0.24 | 61, -0.30 |
| 107.1 | A | 25, -1.73 | 5, -0.10 | 70, -0.35 |
| 109.9 | A | 22, -1.54 | 12, -0.26 | 66, -0.34 |
| 111.0 | A | 25, -1.85* | 6, -0.11 | 69, -0.36 |
| 112.7 | A | 43, -2.60* | 5, -0.12 | 51, -0.27 |
| 114.5 | A | 22, -1.52 | 5, -0.12 | 73, -0.39 |
| 118.6 | A | 25, -2.09* | 6, -0.15 | 69, -0.38 |
| 119.6 | A | 33, -2.33* | 3, -0.06 | 64, -0.36 |
| 123.7 | A | 39, -2.72 | 5, -0.12 | 56, -0.32 |
| 126.1 | A | 29, -2.32 | 10, -0.25 | 61, -0.36 |
| 129.5 | A | 21, -1.74 | 9, -0.23 | 69, -0.42 |
| 130.0 | A | 31, -2.50 | 1, -0.02 | 68, -0.42 |
| 131.1 | A | 38, -2.85 | 2, -0.04 | 61, -0.37 |
| 134.2 | A | 33, -2.64 | 7, -0.17 | 60, -0.38 |
| 138.0 | A | 37, -3.22 | 1, -0.04 | 61, -0.40 |
| 139.2 | A | 39, -3.41 | 2, -0.05 | 59, -0.38 |
| 140.5 | A | 29, -2.42 | 9, -0.24 | 62, -0.41 |
| 141.8 | A | 31, -2.66 | 10, -0.28 | 58, -0.39 |
| 145.3 | A | 37, -3.40 | 2, -0.06 | 61, -0.41 |
| 146.0 | A | 42, -3.51 | 2, -0.05 | 56, -0.38 |
| 149.4 | A | 30, -2.92 | 3, -0.09 | 68, -0.47 |
| 151.4 | A | 34, -2.95 | 7, -0.20 | 59, -0.42 |
| 153.1 | A | 41, -3.94 | 8, -0.22 | 51, -0.37 |
| 154.0 | A | 27, -2.55 | 2, -0.05 | 71, -0.51 |
| 156.6 | A | 33, -2.99 | 4, -0.11 | 64, -0.47 |
| 157.9 | A | 33, -3.14 | 5, -0.15 | 62, -0.45 |
| 160.3 | A | 25, -2.49 | 8, -0.26 | 67, -0.50 |
| 164.6 | A | 28, -3.06 | 10, -0.37 | 62, -0.48 |
| 165.7 | A | 45, -4.67 | 6, -0.18 | 49, -0.38 |
| 167.4 | A | 36, -3.65 | 2, -0.06 | 62, -0.49 |
| 168.8 | A | 32, -2.87* | 12, -0.39 | 56, -0.44 |
| 170.4 | A | 46, -5.21* | 5, -0.16 | 49, -0.39 |
| 170.9 | A | 32, -3.32 | 3, -0.10 | 65, -0.52 |
| 173.4 | A | 47, -4.78 | 2, -0.05 | 52, -0.42 |
| 176.6 | A | 62, -6.20 | 5, -0.16 | 33, -0.27 |
| 179.7 | A | 48, -5.23 | 2, -0.07 | 50, -0.42 |
| 181.4 | A | 56, -5.65 | 1, -0.05 | 42, -0.36 |
| 183.7 | A | 37, -4.06 | 5, -0.18 | 58, -0.50 |
| 186.6 | A | 42, -4.58 | 9, -0.34 | 49, -0.43 |
| 187.9 | A | 33, -3.48 | 11, -0.46 | 56, -0.49 |
| 188.8 | A | 45, -5.12 | 15, -0.45 | 40, -0.35 |
| 193.4 | A | 42, -5.04 | 6, -0.24 | 52, -0.47 |
| 195.2 | A | 43, -5.54* | 7, -0.24 | 50, -0.47 |
| 196.7 | A | 49, -4.82* | 5, -0.19 | 46, -0.41 |
| 199.8 | A | 38, -4.94* | 5, -0.20 | 57, -0.55 |
| 199.9 | A | 36, -3.77* | 7, -0.24 | 57, -0.51 |
| 207.6 | A | 43, -6.00* | 3, -0.14 | 54, -0.53 |
| 208.4 | A | 43, -4.96* | 7, -0.29 | 49, -0.48 |
| 211.0 | A | 49, -5.63 | 5, -0.18 | 47, -0.46 |
| 214.3 | A | 62, -7.53 | 6, -0.25 | 32, -0.32 |
| 216.5 | A | 56, -6.80 | 8, -0.35 | 36, -0.37 |
| 219.0 | A | 52, -6.25 | 10, -0.39 | 38, -0.39 |
| 221.8 | A | 56, -7.11 | 5, -0.23 | 39, -0.40 |
| 225.7 | A | 55, -7.36 | 10, -0.43 | 35, -0.37 |
| 228.0 | A | 51, -6.26 | 7, -0.29 | 42, -0.44 |
| 231.3 | A | 57, -7.38 | 7, -0.29 | 36, -0.39 |
| 233.0 | A | 23, -3.31 | 7, -0.29 | 70, -0.76 |
| 237.8 | A | 45, -6.14 | 5, -0.23 | 50, -0.55 |
| 241.9 | A | 53, -7.55* | 6, -0.28 | 41, -0.46 |
| 244.8 | A | 74, -9.57* | 2, -0.11 | 23, -0.27 |
| 248.3 | A | 59, -9.11 | 4, -0.21 | 37, -0.43 |
| 252.1 | A | 68, -9.70 | 0, -0.01 | 32, -0.37 |
| 254.9 | A | 64, -9.24* | 9, -0.39 | 27, -0.32 |
| 257.5 | A | 70, -10.07 | 3, -0.14 | 27, -0.32 |
| 264.9 | A | 67, -10.19 | 7, -0.35 | 25, -0.32 |
| 266.9 | A | 68, -8.53* | 1, -0.06 | 30, -0.37 |
| 268.3 | A | 73, -11.63* | 4, -0.20 | 23, -0.29 |
| 273.1 | A | 71, -10.77 | 1, -0.06 | 28, -0.35 |
| 277.6 | A | 66, -10.30* | 1, -0.08 | 32, -0.42 |
| 279.2 | A | 80, -13.26* | 4, -0.23 | 16, -0.20 |
| 281.8 | A | 75, -11.67 | 3, -0.16 | 21, -0.28 |
| 283.2 | A | 77, -11.97 | 1, -0.04 | 22, -0.29 |
| 288.4 | A | 77, -12.15 | 2, -0.13 | 21, -0.28 |
| 299.2 | A | 80, -13.39 | 1, -0.07 | 19, -0.26 |
| 303.2 | A | 81, -13.99 | 2, -0.13 | 17, -0.23 |
| 307.6 | A | 82, -14.36 | 2, -0.13 | 16, -0.23 |
| 310.6 | A | 83, -14.53 | 2, -0.09 | 15, -0.22 |
| 315.1 | A | 81, -14.40 | 3, -0.15 | 16, -0.24 |
| 323.5 | A | 85, -15.70 | 1, -0.06 | 14, -0.21 |
| 325.5 | A | 85, -15.68 | 2, -0.11 | 13, -0.20 |
| 333.8 | A | 77, -14.48 | 2, -0.11 | 21, -0.32 |
| 342.2 | A | 80, -15.45 | 1, -0.04 | 20, -0.31 |
| 352.1 | A | 78, -15.72 | 8, -0.54 | 14, -0.23 |
| 358.9 | A | 81, -16.27 | 3, -0.17 | 17, -0.28 |
| 365.1 | A | 80, -16.65 | 3, -0.17 | 17, -0.29 |
| 369.3 | A | 84, -17.31 | 4, -0.29 | 12, -0.21 |
| 374.5 | A | 86, -18.26 | 1, -0.07 | 13, -0.23 |
| 378.2 | A | 85, -18.24 | 4, -0.25 | 11, -0.19 |
| 390.5 | A | 83, -18.44 | 0, -0.03 | 16, -0.30 |
| 395.8 | A | 84, -19.08* | 0, -0.03 | 16, -0.29 |
| 396.5 | A | 86, -19.13* | 0, -0.03 | 14, -0.25 |
| 403.1 | A | 87, -19.91 | 1, -0.11 | 12, -0.22 |
| 407.8 | A | 87, -20.26 | 2, -0.20 | 11, -0.21 |
| 410.3 | A | 84, -19.32 | 5, -0.33 | 12, -0.22 |
| 415.9 | A | 89, -21.08 | 1, -0.09 | 10, -0.19 |
| 421.7 | A | 86, -20.64 | 2, -0.19 | 11, -0.22 |
| 426.9 | A | 88, -21.21 | 2, -0.14 | 11, -0.21 |
| 432.2 | A | 90, -22.08 | 0, -0.02 | 10, -0.20 |
| 438.2 | A | 89, -22.25 | 1, -0.08 | 10, -0.20 |
| 440.7 | A | 91, -22.81 | 0, -0.03 | 9, -0.18 |
| 447.1 | A | 91, -23.12 | 0, -0.02 | 9, -0.18 |
| 452.6 | A | 92, -23.73 | 0, -0.03 | 8, -0.16 |
| 458.4 | A | 91, -23.76 | 1, -0.05 | 9, -0.19 |
| 463.0 | A | 91, -23.76 | 1, -0.05 | 9, -0.19 |
| 465.9 | A | 91, -24.23 | 0, -0.04 | 8, -0.18 |
| 469.0 | A | 91, -24.41 | 0, -0.02 | 9, -0.19 |
| 472.9 | A | 91, -24.60 | 1, -0.05 | 8, -0.18 |
| 477.3 | A | 92, -24.98 | 0, -0.01 | 8, -0.17 |
| 479.8 | A | 92, -25.22 | 1, -0.09 | 7, -0.15 |
| 486.3 | A | 90, -24.98 | 0, -0.01 | 10, -0.22 |
| 491.8 | A | 87, -24.36 | 0, 0.00 | 13, -0.29 |
| 498.2 | A | 89, -25.46 | 0, 0.00 | 11, -0.25 |
| 505.7 | A | 92, -26.30 | 0, 0.00 | 8, -0.19 |
| 510.1 | A | 93, -27.17 | 0, -0.01 | 6, -0.15 |
| 515.8 | A | 92, -27.10 | 0, -0.02 | 8, -0.18 |
| 522.9 | A | 93, -27.82 | 0, -0.03 | 6, -0.16 |
| 525.9 | A | 93, -27.82 | 0, -0.02 | 7, -0.18 |
| 527.1 | A | 92, -27.48 | 0, -0.01 | 8, -0.20 |
| 538.1 | A | 93, -28.55 | 0, -0.01 | 7, -0.17 |
| 556.5 | A | 92, -29.41 | 0, -0.02 | 7, -0.19 |
| 560.3 | A | 94, -30.23 | 0, -0.01 | 5, -0.14 |
| 567.0 | A | 94, -30.61 | 0, -0.01 | 6, -0.15 |
| 570.5 | A | 96, -31.04 | 0, -0.02 | 4, -0.11 |
| 572.6 | A | 94, -30.66 | 0, -0.01 | 6, -0.16 |
| 580.9 | A | 95, -31.33 | 0, 0.00 | 5, -0.15 |
| 586.8 | A | 94, -31.63 | 0, -0.03 | 5, -0.14 |
| 592.6 | A | 96, -32.31 | 0, -0.01 | 4, -0.12 |
| 602.3 | A | 95, -32.70 | 0, -0.01 | 5, -0.13 |
| 609.7 | A | 94, -32.80 | 0, 0.00 | 6, -0.16 |
| 616.3 | A | 95, -33.40 | 0, -0.01 | 5, -0.14 |
| 626.4 | A | 95, -33.88 | 0, -0.02 | 5, -0.15 |
| 633.9 | A | 94, -33.84 | 0, -0.03 | 6, -0.18 |
| 642.3 | A | 95, -34.85 | 0, -0.05 | 5, -0.14 |
| 645.2 | A | 96, -35.20 | 0, -0.04 | 4, -0.12 |
| 647.5 | A | 96, -35.36 | 0, -0.01 | 4, -0.13 |
| 654.7 | A | 95, -35.44 | 0, -0.03 | 5, -0.15 |
| 659.0 | A | 95, -35.72 | 0, -0.02 | 5, -0.15 |
| 668.5 | A | 95, -36.18 | 0, -0.01 | 5, -0.16 |
| 674.5 | A | 94, -36.31 | 1, -0.15 | 5, -0.14 |
| 679.5 | A | 94, -36.55 | 1, -0.09 | 5, -0.16 |
| 680.8 | A | 95, -36.88 | 0, -0.02 | 5, -0.16 |
| 687.9 | A | 95, -37.26 | 1, -0.14 | 4, -0.13 |
| 697.7 | A | 95, -37.69 | 0, -0.01 | 5, -0.17 |
| 707.5 | A | 94, -37.97 | 1, -0.10 | 5, -0.17 |
| 709.1 | A | 94, -38.03 | 0, -0.04 | 6, -0.19 |
| 714.1 | A | 94, -38.46 | 1, -0.07 | 5, -0.17 |
| 717.4 | A | 95, -38.72 | 0, -0.02 | 5, -0.18 |
| 725.9 | A | 95, -39.17 | 0, 0.00 | 5, -0.18 |
| 732.0 | A | 95, -39.52 | 0, -0.03 | 5, -0.18 |
| 740.6 | A | 94, -39.63 | 1, -0.10 | 5, -0.19 |
| 745.6 | A | 95, -40.24 | 0, -0.01 | 5, -0.19 |
| 750.3 | A | 94, -40.44 | 0, -0.02 | 5, -0.19 |
| 757.4 | A | 94, -40.76 | 0, -0.01 | 6, -0.20 |
| 765.0 | A | 95, -41.27 | 0, 0.00 | 5, -0.19 |
| 783.8 | A | 95, -42.33 | 0, -0.01 | 5, -0.19 |

For a small change of mass, or a mode that the element dominates, and unless the mode mixes with a near one of its own symmetry, a shift is close to ω[√(1 − s(1 − m/m′)) − 1], where m and m′ are the two masses and s is the element's share of the kinetic energy. That is exact for a diatomic molecule, and for any mode to first order in the change of mass. For the mode at 784 cm⁻¹ (A) with ¹⁸O that is 783.8 × [√(1 − 0.946 × 0.1111) − 1] = -42.34 cm⁻¹, against -42.33 from the whole matrix. The shifts are harmonic, and leave out the change of volume and the disorder of a mixture of isotopes.

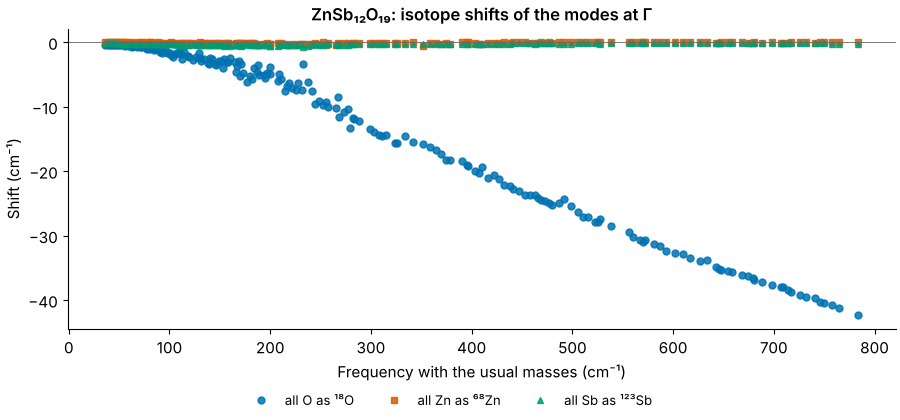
How far each real mode at Γ of polymorph S1 of ZnSb12O19 moves when all atoms of one element are given another isotope's mass.
